# Electron–phonon coupling and superconductivity: GeRh8Au3, polymorph F2-3

GeRh8Au3 is treated as an alloy, with no charges.

## Electron–phonon coupling and superconductivity of GeRh8Au3 in polymorph F2-3

Structure: F2-3 (Pm), 48 atoms

Phonons scatter a metal's electrons between states at the Fermi level, and the strength λ of that scattering sets their extra mass and whether they pair. It is λ = N Σ ⟨|∂H/∂q|²⟩/ω², summed over the modes of a supercell, where N is its density of states for one spin, q is a mode's mass-weighted amplitude, and the mean is over pairs of states at the Fermi level.

The modes are sorted by frequency into groups. A group's modes are displaced together, each by A/ω with a random sign, so that the mean square change ΔH of the Hamiltonian is A² times the group's sum, apart from cross terms that average out over patterns of signs. A is set so that no atom moves by more than 0.04 Å. VASP calculates each arrangement forward and reversed. Its Hamiltonian is rebuilt among the states at rest within 2 eV of the Fermi level, from its levels and the overlaps of the smooth orbitals, and ΔH is half the difference of the two.

Gaussians stand for the Fermi surface, and their width is their standard deviation. S is the weighted sum of |ΔH|² over pairs of different states, and P their weight. Pairs that lie too close in wave vector for the supercell to tell apart have the rest of the weight, n² − P, where n is the mesh's own density of states. They take D, the variance of the states' own shifts. So the mean square is [S + (n² − P) D]/n², or S/P where P exceeds n².

The modes are those of the learned potential PET-MAD. The same runs correct their stiffness: r is DFT's restoring work on a group, −Σ F·u over the atoms' forces and displacements, over the potential's, which is A² for each mode. A group's coupling is then λ = N × mean square/(A² r), and its frequency is the potential's times √r.

### The density of states

The electron density of the primitive cell of 48 atoms was converged on a mesh of 7×7×1, in r²SCAN+rVV10:

```
ENCUT = 500
EDIFF = 4.8e-06
NBANDS = 458
ISMEAR = 0
SIGMA = 0.15
METAGGA = R2SCAN
LUSE_VDW = True
BPARAM = 11.95
CPARAM = 0.0093
ISYM = -1
```

```
       N       E                     dE             d eps       ncg     rms          rms(c)
DAV:   1    -0.532456190584E+04   -0.53246E+04   -0.90282E+03 41580   0.678E+02    0.118E+03
DAV:   2    -0.166274261114E+04    0.36618E+04   -0.11450E+04 34550   0.388E+02    0.394E+03
DAV:   3    -0.264551771494E+04   -0.98278E+03   -0.61913E+03 43300   0.241E+02    0.123E+03
DAV:   4    -0.154159645426E+04    0.11039E+04   -0.54978E+03 34760   0.324E+02    0.164E+03
DAV:   5    -0.204378185369E+04   -0.50219E+03   -0.44939E+03 42100   0.194E+02    0.697E+02
DAV:   6    -0.149033743523E+04    0.55344E+03   -0.13775E+03 35880   0.184E+02    0.267E+02
DAV:   7    -0.146383328257E+04    0.26504E+02   -0.55626E+02 41870   0.975E+01    0.258E+02
DAV:   8    -0.142530801204E+04    0.38525E+02   -0.18163E+02 38640   0.722E+01    0.248E+02
DAV:   9    -0.141038183028E+04    0.14926E+02   -0.10003E+02 40910   0.321E+01    0.237E+02
DAV:  10    -0.141351650909E+04   -0.31347E+01   -0.65241E+01 37530   0.359E+01    0.213E+02
DAV:  11    -0.143023749448E+04   -0.16721E+02   -0.90157E+01 38040   0.545E+01    0.165E+02
DAV:  12    -0.142808001989E+04    0.21575E+01   -0.10902E+02 35820   0.567E+01    0.106E+02
DAV:  13    -0.140403906758E+04    0.24041E+02   -0.94760E+01 38360   0.453E+01    0.724E+01
DAV:  14    -0.139427045985E+04    0.97686E+01   -0.60861E+01 37740   0.369E+01    0.577E+01
DAV:  15    -0.138898818168E+04    0.52823E+01   -0.42583E+01 36560   0.276E+01    0.518E+01
DAV:  16    -0.138989005351E+04   -0.90187E+00   -0.27199E+01 32480   0.286E+01    0.454E+01
DAV:  17    -0.138489832427E+04    0.49917E+01   -0.22181E+01 38910   0.154E+01    0.401E+01
DAV:  18    -0.138710084967E+04   -0.22025E+01   -0.81591E+00 33510   0.169E+01    0.417E+01
DAV:  19    -0.138487639023E+04    0.22245E+01   -0.94960E+00 37820   0.118E+01    0.370E+01
DAV:  20    -0.138437859966E+04    0.49779E+00   -0.28537E+00 36570   0.919E+00    0.350E+01
DAV:  21    -0.138473721817E+04   -0.35862E+00   -0.28567E+00 37310   0.999E+00    0.358E+01
DAV:  22    -0.138403789119E+04    0.69933E+00   -0.32737E+00 36400   0.854E+00    0.346E+01
DAV:  23    -0.138361899566E+04    0.41890E+00   -0.11427E+00 38330   0.574E+00    0.340E+01
DAV:  24    -0.138373086090E+04   -0.11187E+00   -0.66123E-01 38210   0.460E+00    0.350E+01
DAV:  25    -0.138362590224E+04    0.10496E+00   -0.31377E-01 38590   0.302E+00    0.356E+01
DAV:  26    -0.138362261718E+04    0.32851E-02   -0.13348E-01 39240   0.233E+00    0.364E+01
DAV:  27    -0.138361066855E+04    0.11949E-01   -0.54773E-02 39740   0.130E+00    0.373E+01
DAV:  28    -0.138363664491E+04   -0.25976E-01   -0.53901E-02 37880   0.149E+00    0.388E+01
DAV:  29    -0.138362353905E+04    0.13106E-01   -0.27934E-02 38030   0.116E+00    0.404E+01
DAV:  30    -0.138362177406E+04    0.17650E-02   -0.20993E-02 38570   0.980E-01    0.419E+01
DAV:  31    -0.138363170433E+04   -0.99303E-02   -0.12712E-02 39110   0.719E-01    0.439E+01
DAV:  32    -0.138363087160E+04    0.83272E-03   -0.40419E-03 41850   0.335E-01    0.449E+01
DAV:  33    -0.138363342376E+04   -0.25522E-02   -0.98656E-04 36680   0.187E-01    0.460E+01
DAV:  34    -0.138363479865E+04   -0.13749E-02   -0.30597E-04 38390   0.802E-02    0.467E+01
DAV:  35    -0.138363509124E+04   -0.29260E-03   -0.83832E-05 34410   0.484E-02    0.471E+01
DAV:  36    -0.138363502875E+04    0.62488E-04   -0.73372E-05 28520   0.619E-02    0.465E+01
DAV:  37    -0.138363166964E+04    0.33591E-02   -0.39161E-04 35390   0.155E-01    0.441E+01
DAV:  38    -0.138362810670E+04    0.35629E-02   -0.96261E-04 37170   0.276E-01    0.398E+01
DAV:  39    -0.138361115152E+04    0.16955E-01   -0.77419E-03 37510   0.650E-01    0.307E+01
DAV:  40    -0.138359889068E+04    0.12261E-01   -0.83278E-03 37820   0.694E-01    0.233E+01
DAV:  41    -0.138359327865E+04    0.56120E-02   -0.79910E-03 38320   0.655E-01    0.192E+01
DAV:  42    -0.138358779369E+04    0.54850E-02   -0.41185E-03 39220   0.372E-01    0.180E+01
DAV:  43    -0.138358463547E+04    0.31582E-02   -0.19111E-03 36060   0.254E-01    0.172E+01
DAV:  44    -0.138358151247E+04    0.31230E-02   -0.17171E-03 37390   0.180E-01    0.164E+01
DAV:  45    -0.138357813913E+04    0.33733E-02   -0.14720E-03 37350   0.204E-01    0.154E+01
DAV:  46    -0.138357514380E+04    0.29953E-02   -0.11767E-03 37720   0.218E-01    0.138E+01
DAV:  47    -0.138357585916E+04   -0.71536E-03   -0.19957E-02 38760   0.120E+00    0.134E+00
DAV:  48    -0.138357310483E+04    0.27543E-02   -0.12658E-02 38330   0.629E-01    0.992E-01
DAV:  49    -0.138357195258E+04    0.11523E-02   -0.66588E-03 36640   0.586E-01    0.761E-01
DAV:  50    -0.138357101224E+04    0.94034E-03   -0.37068E-03 37670   0.435E-01    0.539E-01
DAV:  51    -0.138357090090E+04    0.11134E-03   -0.19340E-03 37400   0.320E-01    0.411E-01
DAV:  52    -0.138357001276E+04    0.88814E-03   -0.26973E-03 35600   0.350E-01    0.256E-01
DAV:  53    -0.138356975508E+04    0.25768E-03   -0.10118E-03 34870   0.196E-01    0.143E-01
DAV:  54    -0.138356975093E+04    0.41524E-05   -0.30395E-04 34130   0.111E-01    0.106E-01
DAV:  55    -0.138356972931E+04    0.21617E-04   -0.13814E-04 30120   0.788E-02    0.723E-02
DAV:  56    -0.138356972334E+04    0.59706E-05   -0.87760E-05 28730   0.628E-02    0.490E-02
DAV:  57    -0.138356972057E+04    0.27643E-05   -0.76386E-05 29730   0.590E-02    0.330E-02
DAV:  58    -0.138356971546E+04    0.51178E-05   -0.29337E-05 20830   0.426E-02    0.202E-02
DAV:  59    -0.138356971504E+04    0.41709E-06   -0.93440E-06 13850   0.225E-02
   1 F= -.13835697E+04 E0= -.13833457E+04  d E =-.447988E+00
 E-fermi :   9.7380
```

With that density and the kinetic-energy density held, the levels were found again on a mesh of 13×13×1, where the electrons fill them to 9.7436 eV. That mesh gives:

| Gaussians' width (eV) | States per eV, spin and cell at the Fermi level |
| --- | --- |
| 0.05 | 19.2239 |
| 0.1 | 19.3944 |
| 0.15 | 19.8046 |
| 0.2 | 20.3633 |
| 0.3 | 21.4226 |

With Gaussians of 0.1 eV, from −1 to +1 eV about the Fermi level in steps of 0.05 eV, it is:

```
29.251 28.331 27.353 26.637 26.277 26.126 26.009 25.811 25.429 24.765 23.812 22.701 21.641 20.802 20.229 19.865 19.656 19.578 19.559 19.494 19.394 19.442 19.853 20.692 21.849 23.192 24.638 26.051 27.182 27.784 27.735 27.019 25.706 23.956 21.958 19.856 17.782 15.903 14.344 13.049 11.815
```

λ and the Sommerfeld coefficient take the density of states at 0.15 eV, 0.825 per eV and atom.

### The main supercell, of 48 atoms

Its vectors are 3.85, 3.85 and 47.31 Å long. The potential's phonons, in THz, are:

```
0.40 0.40 0.45 0.45 0.85 0.86 0.90 0.90 0.91 0.94 1.27 1.28 1.38 1.39 1.66 1.67
1.76 1.78 1.80 1.83 1.84 1.84 1.96 1.96 1.98 2.02 2.07 2.23 2.24 2.39 2.49 2.50
2.58 2.59 2.61 2.71 2.80 2.80 3.11 3.11 3.26 3.40 3.40 3.42 3.50 3.51 3.69 3.70
3.79 3.79 3.81 3.83 3.84 3.90 4.00 4.01 4.10 4.12 4.22 4.26 4.26 4.28 4.40 4.40
4.48 4.49 4.49 4.50 4.51 4.52 4.59 4.59 4.62 4.63 4.64 4.65 4.70 4.73 4.73 4.75
4.78 4.78 4.79 4.80 4.81 4.82 4.83 4.83 4.95 4.97 5.00 5.01 5.04 5.05 5.12 5.14
5.14 5.15 5.15 5.16 5.17 5.17 5.18 5.20 5.23 5.23 5.24 5.26 5.26 5.26 5.28 5.37
5.42 5.43 5.48 5.62 5.65 5.67 5.88 5.89 6.04 6.05 6.06 6.15 6.16 6.30 6.31 6.33
6.34 6.44 6.59 6.60 6.84 6.85 6.88 6.89 7.24 7.29 7.31 7.56 7.57
```

| Group | Modes | From (THz) | To (THz) | Geometric mean (THz) | Share on Ge | Share on Rh | Share on Au |
| --- | --- | --- | --- | --- | --- | --- | --- |
| 1 | 10 | 0.40 | 0.94 | 0.66 | 0.05 | 0.41 | 0.54 |
| 2 | 17 | 1.27 | 2.07 | 1.71 | 0.04 | 0.28 | 0.68 |
| 3 | 19 | 2.23 | 3.51 | 2.84 | 0.10 | 0.69 | 0.22 |
| 4 | 48 | 3.69 | 5.05 | 4.45 | 0.14 | 0.66 | 0.20 |
| 5 | 47 | 5.12 | 7.57 | 5.88 | 0.05 | 0.87 | 0.09 |

At rest, on a 7×7×1 mesh of 25 distinct wave vectors, VASP gave the lines below. Each batch of displaced runs had its own run at rest, so n and P can differ in their last digits from those shown.

```
       N       E                     dE             d eps       ncg     rms          rms(c)
DAV:   1    -0.560325144396E+04   -0.56033E+04   -0.10352E+04 41720   0.718E+02    0.137E+03
DAV:   2    -0.174452109825E+04    0.38587E+04   -0.13432E+04 35520   0.470E+02    0.401E+03
DAV:   3    -0.290456688267E+04   -0.11600E+04   -0.73585E+03 43460   0.263E+02    0.129E+03
DAV:   4    -0.148870657216E+04    0.14159E+04   -0.68235E+03 33790   0.338E+02    0.229E+03
DAV:   5    -0.212137443064E+04   -0.63267E+03   -0.53210E+03 41430   0.214E+02    0.101E+03
DAV:   6    -0.162224235403E+04    0.49913E+03   -0.14839E+03 36260   0.173E+02    0.334E+02
DAV:   7    -0.147624236769E+04    0.14600E+03   -0.57652E+02 41210   0.100E+02    0.283E+02
DAV:   8    -0.144190030321E+04    0.34342E+02   -0.24384E+02 40250   0.749E+01    0.289E+02
DAV:   9    -0.149797138528E+04   -0.56071E+02   -0.18453E+02 36700   0.878E+01    0.245E+02
DAV:  10    -0.147651498137E+04    0.21456E+02   -0.13544E+02 40600   0.431E+01    0.224E+02
DAV:  11    -0.146564887342E+04    0.10866E+02   -0.10574E+02 36300   0.358E+01    0.199E+02
DAV:  12    -0.149895838395E+04   -0.33310E+02   -0.17434E+02 38390   0.465E+01    0.162E+02
DAV:  13    -0.147376628225E+04    0.25192E+02   -0.45922E+01 41780   0.189E+01    0.151E+02
DAV:  14    -0.144560874990E+04    0.28158E+02   -0.56943E+01 36940   0.376E+01    0.127E+02
DAV:  15    -0.142883829484E+04    0.16770E+02   -0.22289E+01 40630   0.133E+01    0.118E+02
DAV:  16    -0.142384926933E+04    0.49890E+01   -0.29721E+01 37340   0.245E+01    0.110E+02
DAV:  17    -0.140481650811E+04    0.19033E+02   -0.34457E+01 38550   0.288E+01    0.891E+01
DAV:  18    -0.139506854943E+04    0.97480E+01   -0.25939E+01 38180   0.267E+01    0.716E+01
DAV:  19    -0.139031273772E+04    0.47558E+01   -0.17110E+01 39770   0.184E+01    0.629E+01
DAV:  20    -0.138984894834E+04    0.46379E+00   -0.55539E+00 38180   0.994E+00    0.615E+01
DAV:  21    -0.138885129482E+04    0.99765E+00   -0.41345E+00 35390   0.868E+00    0.592E+01
DAV:  22    -0.138759775241E+04    0.12535E+01   -0.42645E+00 36020   0.951E+00    0.569E+01
DAV:  23    -0.138742852007E+04    0.16923E+00   -0.63485E+00 37640   0.135E+01    0.530E+01
DAV:  24    -0.138539943704E+04    0.20291E+01   -0.71324E+00 37310   0.121E+01    0.505E+01
DAV:  25    -0.138434744073E+04    0.10520E+01   -0.36702E+00 37920   0.100E+01    0.507E+01
DAV:  26    -0.138384609092E+04    0.50135E+00   -0.13893E+00 37580   0.660E+00    0.502E+01
DAV:  27    -0.138405588763E+04   -0.20980E+00   -0.59775E-01 38330   0.439E+00    0.513E+01
DAV:  28    -0.138387104094E+04    0.18485E+00   -0.23331E-01 36170   0.291E+00    0.522E+01
DAV:  29    -0.138381686233E+04    0.54179E-01   -0.33563E-01 37380   0.391E+00    0.547E+01
DAV:  30    -0.138368902275E+04    0.12784E+00   -0.45995E-01 37690   0.478E+00    0.571E+01
DAV:  31    -0.138367503633E+04    0.13986E-01   -0.22801E-01 39280   0.244E+00    0.590E+01
DAV:  32    -0.138370768507E+04   -0.32649E-01   -0.17136E-01 37420   0.260E+00    0.614E+01
DAV:  33    -0.138374303170E+04   -0.35347E-01   -0.11277E-01 38990   0.162E+00    0.637E+01
DAV:  34    -0.138374360446E+04   -0.57277E-03   -0.29069E-02 42320   0.584E-01    0.636E+01
DAV:  35    -0.138374542237E+04   -0.18179E-02   -0.24771E-03 41970   0.175E-01    0.636E+01
DAV:  36    -0.138374611552E+04   -0.69315E-03   -0.53902E-04 36480   0.906E-02    0.638E+01
DAV:  37    -0.138373328515E+04    0.12830E-01   -0.89693E-03 37830   0.560E-01    0.653E+01
DAV:  38    -0.138374580571E+04   -0.12521E-01   -0.14860E-01 37910   0.249E+00    0.742E+01
DAV:  39    -0.138377569024E+04   -0.29885E-01   -0.76492E-02 39630   0.138E+00    0.776E+01
DAV:  40    -0.138377345271E+04    0.22375E-02   -0.17069E-02 40990   0.527E-01    0.780E+01
DAV:  41    -0.138377355257E+04   -0.99851E-04   -0.20243E-03 40610   0.183E-01    0.782E+01
DAV:  42    -0.138377366879E+04   -0.11623E-03   -0.56211E-04 33010   0.135E-01    0.784E+01
DAV:  43    -0.138378199574E+04   -0.83269E-02   -0.45641E-03 37270   0.402E-01    0.802E+01
DAV:  44    -0.138378140344E+04    0.59230E-03   -0.83285E-03 35510   0.484E-01    0.828E+01
DAV:  45    -0.138378113402E+04    0.26942E-03   -0.44777E-03 36380   0.343E-01    0.841E+01
DAV:  46    -0.138378357240E+04   -0.24384E-02   -0.33416E-03 36780   0.361E-01    0.815E+01
DAV:  47    -0.138715363532E+04   -0.33701E+01   -0.11335E+01 36530   0.170E+01    0.396E+01
DAV:  48    -0.138636420468E+04    0.78943E+00   -0.30398E+00 37230   0.960E+00    0.359E+01
DAV:  49    -0.138508663146E+04    0.12776E+01   -0.24373E+00 37380   0.754E+00    0.301E+01
DAV:  50    -0.138507037331E+04    0.16258E-01   -0.12962E+00 36940   0.607E+00    0.278E+01
DAV:  51    -0.138528051595E+04   -0.21014E+00   -0.79294E-01 38420   0.494E+00    0.281E+01
DAV:  52    -0.138635056258E+04   -0.10700E+01   -0.63903E+00 36370   0.134E+01    0.313E+01
DAV:  53    -0.138634262468E+04    0.79379E-02   -0.20278E+00 34420   0.863E+00    0.295E+01
DAV:  54    -0.138550253262E+04    0.84009E+00   -0.93569E-01 38150   0.531E+00    0.265E+01
DAV:  55    -0.138511938752E+04    0.38315E+00   -0.39917E-01 36240   0.310E+00    0.253E+01
DAV:  56    -0.138505046961E+04    0.68918E-01   -0.12263E-01 39180   0.161E+00    0.249E+01
DAV:  57    -0.138385903560E+04    0.11914E+01   -0.35960E+00 36180   0.757E+00    0.181E+01
DAV:  58    -0.138389038515E+04   -0.31350E-01   -0.11449E+00 38840   0.684E+00    0.171E+01
DAV:  59    -0.138376486416E+04    0.12552E+00   -0.53618E-01 37600   0.488E+00    0.168E+01
DAV:  60    -0.138372953066E+04    0.35334E-01   -0.23371E-01 38140   0.322E+00    0.168E+01
DAV:  61    -0.138366780570E+04    0.61725E-01   -0.19832E-01 37600   0.293E+00    0.162E+01
DAV:  62    -0.138366122359E+04    0.65821E-02   -0.38613E-01 36990   0.400E+00    0.157E+01
DAV:  63    -0.138358119826E+04    0.80025E-01   -0.19779E-01 37710   0.312E+00    0.145E+01
DAV:  64    -0.138357690466E+04    0.42936E-02   -0.64031E-02 38150   0.144E+00    0.132E+01
DAV:  65    -0.138356588945E+04    0.11015E-01   -0.39256E-02 37300   0.133E+00    0.121E+01
DAV:  66    -0.138356615576E+04   -0.26631E-03   -0.26352E-02 38580   0.109E+00    0.114E+01
DAV:  67    -0.138358051441E+04   -0.14359E-01   -0.32095E-02 36880   0.131E+00    0.109E+01
DAV:  68    -0.138356816509E+04    0.12349E-01   -0.38552E-02 37500   0.142E+00    0.981E+00
DAV:  69    -0.138357345415E+04   -0.52891E-02   -0.23819E-02 38480   0.887E-01    0.788E+00
DAV:  70    -0.138358041236E+04   -0.69582E-02   -0.35071E-02 37940   0.114E+00    0.579E+00
DAV:  71    -0.138358205098E+04   -0.16386E-02   -0.19435E-02 39150   0.829E-01    0.450E+00
DAV:  72    -0.138358643721E+04   -0.43862E-02   -0.24876E-02 38020   0.102E+00    0.356E+00
DAV:  73    -0.138358017625E+04    0.62610E-02   -0.10906E-02 37900   0.729E-01    0.325E+00
DAV:  74    -0.138357900030E+04    0.11759E-02   -0.37317E-03 41350   0.280E-01    0.301E+00
DAV:  75    -0.138357762811E+04    0.13722E-02   -0.42681E-03 37510   0.431E-01    0.249E+00
DAV:  76    -0.138357523084E+04    0.23973E-02   -0.44515E-03 37550   0.453E-01    0.213E+00
DAV:  77    -0.138357474581E+04    0.48503E-03   -0.32651E-02 36580   0.103E+00    0.119E+00
DAV:  78    -0.138357142968E+04    0.33161E-02   -0.11780E-02 30720   0.798E-01    0.867E-01
DAV:  79    -0.138357112875E+04    0.30092E-03   -0.65854E-03 34260   0.469E-01    0.716E-01
DAV:  80    -0.138357022883E+04    0.89993E-03   -0.63036E-03 36950   0.490E-01    0.459E-01
DAV:  81    -0.138356979381E+04    0.43502E-03   -0.23140E-03 33420   0.337E-01    0.281E-01
DAV:  82    -0.138356979880E+04   -0.49934E-05   -0.11598E-03 35780   0.216E-01    0.185E-01
DAV:  83    -0.138356977253E+04    0.26266E-04   -0.54541E-04 33500   0.163E-01    0.144E-01
DAV:  84    -0.138356975516E+04    0.17374E-04   -0.35015E-04 32710   0.136E-01    0.102E-01
DAV:  85    -0.138356972759E+04    0.27565E-04   -0.15032E-04 33520   0.881E-02    0.662E-02
DAV:  86    -0.138356972145E+04    0.61419E-05   -0.71257E-05 24860   0.643E-02    0.469E-02
DAV:  87    -0.138356971508E+04    0.63686E-05   -0.30342E-05 20830   0.449E-02    0.264E-02
DAV:  88    -0.138356971460E+04    0.48327E-06   -0.13131E-05 15040   0.300E-02
   1 F= -.13835697E+04 E0= -.13833457E+04  d E =-.447992E+00
 E-fermi :   9.7380
```

The root mean square force is 0.020 eV/Å. The levels within 0.45 eV of the Fermi level, measured from it, are:

```
Γ: −0.428 −0.428 −0.397 −0.370 −0.334 −0.292 −0.210 −0.102 −0.091 −0.019 −0.007 −0.006 0.065 0.075 0.107 0.107 0.178 0.235 0.277 0.277 0.324 0.328 0.403 0.428
(0, 0.143, 0): −0.415 −0.411 −0.393 −0.301 −0.265 −0.236 −0.216 −0.160 −0.105 −0.089 −0.043 0.012 0.038 0.057 0.119 0.146 0.173 0.239 0.255 0.291 0.296 0.317 0.377 0.395 0.430
(0, 0.286, 0): −0.434 −0.418 −0.406 −0.388 −0.356 −0.355 −0.255 −0.190 −0.184 −0.147 −0.115 −0.106 −0.100 −0.097 −0.090 −0.059 −0.026 −0.025 −0.006 0.095 0.120 0.250 0.365 0.410 0.442
(0, 0.429, 0): −0.436 −0.371 −0.341 −0.227 −0.016 −0.010 0.034 0.066 0.299 0.389 0.411
(0.143, −0.429, 0): −0.430 −0.356 −0.304 −0.281 −0.259 −0.189 −0.169 −0.140 −0.120 −0.060 −0.033 0.058 0.187 0.218 0.251 0.287 0.336 0.393 0.402
(0.143, −0.286, 0): −0.376 −0.303 −0.240 −0.153 −0.061 −0.026 0.066 0.153 0.192 0.208 0.217 0.269 0.309 0.341 0.389
(0.143, −0.143, 0): −0.435 −0.411 −0.320 −0.313 −0.298 −0.240 −0.201 −0.117 −0.099 −0.028 0.025 0.040 0.159 0.234 0.247 0.262 0.313 0.404
(0.143, 0, 0): −0.415 −0.411 −0.393 −0.301 −0.266 −0.236 −0.216 −0.160 −0.105 −0.089 −0.043 0.012 0.038 0.056 0.119 0.146 0.173 0.239 0.255 0.291 0.296 0.317 0.377 0.395 0.430
(0.143, 0.143, 0): −0.435 −0.411 −0.320 −0.313 −0.298 −0.240 −0.201 −0.117 −0.099 −0.028 0.025 0.040 0.159 0.234 0.247 0.262 0.313 0.404
(0.143, 0.286, 0): −0.376 −0.303 −0.240 −0.153 −0.061 −0.026 0.066 0.153 0.192 0.208 0.217 0.269 0.309 0.341 0.389
(0.143, 0.429, 0): −0.430 −0.356 −0.304 −0.281 −0.259 −0.189 −0.169 −0.140 −0.120 −0.060 −0.033 0.058 0.187 0.218 0.251 0.287 0.336 0.393 0.402
(0.286, −0.429, 0): −0.395 −0.381 −0.176 −0.123 −0.099 −0.091 −0.019 0.031 0.058 0.136 0.157 0.178 0.200 0.253 0.298 0.305 0.317 0.335 0.389 0.401 0.423 0.431
(0.286, −0.286, 0): −0.388 −0.332 −0.291 −0.267 −0.246 −0.133 −0.075 −0.030 0.046 0.229 0.259 0.286 0.364 0.367 0.416 0.443
(0.286, −0.143, 0): −0.376 −0.303 −0.240 −0.153 −0.061 −0.025 0.066 0.153 0.192 0.208 0.217 0.269 0.309 0.342 0.389
(0.286, 0, 0): −0.434 −0.418 −0.406 −0.387 −0.356 −0.355 −0.255 −0.190 −0.184 −0.147 −0.115 −0.106 −0.100 −0.097 −0.090 −0.059 −0.026 −0.025 −0.006 0.095 0.120 0.250 0.365 0.410 0.442
(0.286, 0.143, 0): −0.376 −0.303 −0.240 −0.153 −0.061 −0.025 0.066 0.153 0.192 0.208 0.217 0.269 0.309 0.342 0.389
(0.286, 0.286, 0): −0.388 −0.332 −0.291 −0.267 −0.246 −0.133 −0.075 −0.030 0.046 0.229 0.259 0.286 0.364 0.367 0.416 0.443
(0.286, 0.429, 0): −0.394 −0.381 −0.176 −0.123 −0.099 −0.091 −0.019 0.031 0.058 0.136 0.157 0.178 0.200 0.253 0.298 0.305 0.317 0.335 0.389 0.401 0.423 0.431
(0.429, −0.429, 0): −0.441 −0.372 −0.354 −0.274 −0.221 −0.217 −0.143 −0.097 −0.056 −0.016 0.044 0.141 0.160 0.240 0.271 0.282 0.318 0.370 0.426 0.441
(0.429, −0.286, 0): −0.397 −0.379 −0.176 −0.123 −0.099 −0.091 −0.019 0.031 0.058 0.136 0.157 0.178 0.200 0.253 0.298 0.305 0.317 0.335 0.389 0.401 0.423 0.431
(0.429, −0.143, 0): −0.430 −0.356 −0.304 −0.281 −0.259 −0.189 −0.169 −0.140 −0.120 −0.060 −0.033 0.058 0.187 0.218 0.250 0.287 0.336 0.393 0.402
(0.429, 0, 0): −0.435 −0.371 −0.341 −0.227 −0.016 −0.010 0.034 0.066 0.293 0.395 0.410
(0.429, 0.143, 0): −0.430 −0.356 −0.304 −0.281 −0.259 −0.189 −0.169 −0.140 −0.120 −0.060 −0.033 0.058 0.187 0.218 0.250 0.287 0.336 0.393 0.402
(0.429, 0.286, 0): −0.397 −0.379 −0.176 −0.123 −0.099 −0.091 −0.019 0.031 0.058 0.136 0.157 0.178 0.200 0.253 0.298 0.305 0.317 0.335 0.389 0.401 0.423 0.431
(0.429, 0.429, 0): −0.441 −0.372 −0.354 −0.274 −0.221 −0.218 −0.143 −0.097 −0.056 −0.016 0.044 0.141 0.160 0.240 0.271 0.281 0.318 0.370 0.426 0.441
```

With Gaussians of 0.15 eV this mesh has n = 20.0824 states per eV and spin, and its pairs of different states have the weight P = 393.7846 per eV².

As an example of the elements, these are the sizes in meV of pattern 1's ΔH among the levels nearest the Fermi level at (0.286, 0, 0), which lie at −0.090, −0.059, −0.026, −0.025, −0.006 and 0.095 eV:

```
Group 1
   0.90    0.19    0.18    0.14    0.10    0.16
   0.19    0.80    0.04    0.21    0.09    0.09
   0.18    0.04    0.65    0.10    0.22    0.13
   0.14    0.21    0.10    0.70    0.05    0.27
   0.10    0.09    0.22    0.05    0.40    0.13
   0.16    0.09    0.13    0.27    0.13    0.25
Group 2
   0.18    1.36    1.06    1.62    0.83    0.51
   1.36    0.20    0.23    1.51    0.27    1.78
   1.06    0.23    0.92    0.25    0.49    0.26
   1.62    1.51    0.25    0.49    0.55    0.91
   0.83    0.27    0.49    0.55    0.80    0.19
   0.51    1.78    0.26    0.91    0.19    0.75
Group 3
   1.25    0.80    2.01    1.29    0.38    1.47
   0.80    0.99    0.12    1.31    2.79    1.90
   2.01    0.12    0.19    2.53    0.13    1.07
   1.29    1.31    2.53    0.84    3.91    2.45
   0.38    2.79    0.13    3.91    1.05    1.62
   1.47    1.90    1.07    2.45    1.62    0.34
Group 4
   1.28    1.08    0.30    1.40    6.25    4.77
   1.08    1.42    0.71    2.03    4.74    3.33
   0.30    0.71    0.38    0.27    0.24    1.58
   1.40    2.03    0.27    0.48    7.40    4.16
   6.25    4.74    0.24    7.40    6.75    2.49
   4.77    3.33    1.58    4.16    2.49    2.67
Group 5
   0.26    3.37    0.25    4.50   12.27    6.93
   3.37    0.21    2.01    2.21    7.45   14.40
   0.25    2.01    4.41    0.87    1.63    2.08
   4.50    2.21    0.87   11.73   12.22   12.26
  12.27    7.45    1.63   12.22    0.88   12.68
   6.93   14.40    2.08   12.26   12.68    4.81
```

Pattern 1. VASP's last line for each group, forward and then reversed:

```
   1 F= -.13835666E+04 E0= -.13833424E+04  d E =-.448442E+00
   1 F= -.13835688E+04 E0= -.13833450E+04  d E =-.447674E+00
   1 F= -.13835548E+04 E0= -.13833307E+04  d E =-.448163E+00
   1 F= -.13835544E+04 E0= -.13833305E+04  d E =-.447873E+00
   1 F= -.13835408E+04 E0= -.13833169E+04  d E =-.447749E+00
   1 F= -.13835392E+04 E0= -.13833150E+04  d E =-.448451E+00
   1 F= -.13835331E+04 E0= -.13833096E+04  d E =-.446955E+00
   1 F= -.13835333E+04 E0= -.13833088E+04  d E =-.448932E+00
   1 F= -.13834628E+04 E0= -.13832409E+04  d E =-.443886E+00
   1 F= -.13834570E+04 E0= -.13832311E+04  d E =-.451691E+00
```

| Group | A² (meV) | DFT's work (meV) | S (meV²/eV²) | D (meV²) | Mean square (meV²) | Its λ |
| --- | --- | --- | --- | --- | --- | --- |
| 1 | 0.4023 | 3.77 | 111.856 | 0.264 | 0.284 | 0.0199 |
| 2 | 1.9861 | 29.21 | 537.492 | 4.000 | 1.427 | 0.0163 |
| 3 | 2.9777 | 60.65 | 2479.281 | 3.827 | 6.239 | 0.0378 |
| 4 | 1.3925 | 71.29 | 4157.727 | 7.848 | 10.498 | 0.1390 |
| 5 | 4.2908 | 219.75 | 16213.425 | 62.479 | 41.681 | 0.1770 |

Pattern 3. VASP's last line for each group, forward and then reversed:

```
   1 F= -.13835675E+04 E0= -.13833437E+04  d E =-.447595E+00
   1 F= -.13835668E+04 E0= -.13833426E+04  d E =-.448497E+00
   1 F= -.13835568E+04 E0= -.13833330E+04  d E =-.447523E+00
   1 F= -.13835553E+04 E0= -.13833310E+04  d E =-.448633E+00
   1 F= -.13835364E+04 E0= -.13833123E+04  d E =-.448369E+00
   1 F= -.13835343E+04 E0= -.13833102E+04  d E =-.448214E+00
   1 F= -.13834880E+04 E0= -.13832645E+04  d E =-.447023E+00
   1 F= -.13834867E+04 E0= -.13832623E+04  d E =-.448646E+00
   1 F= -.13834708E+04 E0= -.13832469E+04  d E =-.447689E+00
   1 F= -.13834695E+04 E0= -.13832450E+04  d E =-.448818E+00
```

| Group | A² (meV) | DFT's work (meV) | S (meV²/eV²) | D (meV²) | Mean square (meV²) | Its λ |
| --- | --- | --- | --- | --- | --- | --- |
| 1 | 0.4266 | 2.00 | 133.390 | 0.295 | 0.338 | 0.0223 |
| 2 | 1.7464 | 26.15 | 496.920 | 2.032 | 1.280 | 0.0166 |
| 3 | 3.2489 | 69.52 | 2241.374 | 2.072 | 5.607 | 0.0311 |
| 4 | 3.1881 | 165.64 | 10497.982 | 12.006 | 26.315 | 0.1521 |
| 5 | 3.8986 | 198.67 | 13643.409 | 37.113 | 34.706 | 0.1622 |

Here N = 1 × 19.8046 = 19.8046 per eV, which is kept at every width. Pattern 2 wasn't run to its end, and isn't used. Averaged over the patterns:

| Group | r | Frequency times √r (THz) | λ at 0.05 eV | λ at 0.1 eV | λ at 0.15 eV | λ at 0.2 eV | λ at 0.3 eV |
| --- | --- | --- | --- | --- | --- | --- | --- |
| 1 | 0.703 | 0.56 | 0.0175 | 0.0178 | 0.0211 | 0.0250 | 0.0307 |
| 2 | 0.873 | 1.60 | 0.0214 | 0.0160 | 0.0165 | 0.0176 | 0.0195 |
| 3 | 1.099 | 2.98 | 0.0357 | 0.0341 | 0.0344 | 0.0356 | 0.0370 |
| 4 | 1.074 | 4.61 | 0.1717 | 0.1552 | 0.1455 | 0.1426 | 0.1406 |
| 5 | 1.087 | 6.13 | 0.2223 | 0.1853 | 0.1696 | 0.1640 | 0.1568 |
| Sum |  |  | 0.4686 | 0.4083 | 0.3871 | 0.3849 | 0.3846 |

### The coupling and the temperature

| Gaussians' width (eV) | States per eV and atom at the Fermi level | λ in 48 atoms, at a fixed density of states |
| --- | --- | --- |
| 0.05 | 0.8010 | 0.469 |
| 0.1 | 0.8081 | 0.408 |
| 0.15 | 0.8252 | 0.387 |
| 0.2 | 0.8485 | 0.385 |
| 0.3 | 0.8926 | 0.385 |

The main supercell's patterns give 0.390 and 0.384 at 0.15 eV, and their mean is λ = 0.387. Each group's standard deviation over the patterns, as a share of its mean, is 0.08, 0.01, 0.14, 0.06 and 0.06. Times its part of λ and over √2, these give 0.0012, 0.0002, 0.0033, 0.0066 and 0.0074, which in quadrature are the sampling error. The other errors are the average's largest change over the widths at which its mesh keeps half its density of states, and the density of states' largest change with the width:

| Sampling | Difference from the smaller cell, its sampling included | Gaussians' width in the average | In the density of states | In quadrature |
| --- | --- | --- | --- | --- |
| 0.011 | not tested | 0.081 | 0.032 | 0.088 |

At 47.99 K for each THz the groups' frequencies are 27, 77, 143, 221 and 294 K. Weighted by their parts of λ, their logarithmic mean is ω_log = 205 K and their root mean square is ω₂ = 242 K.

Allen and Dynes's formula is Tc = f₁ f₂ (ω_log/1.2) exp[−1.04 (1 + λ)/(λ − μ* (1 + 0.62 λ))], with f₁ = [1 + (λ/(2.46 (1 + 3.8 μ*)))^(3/2)]^(1/3) and f₂ = 1 + (ω₂/ω_log − 1) λ²/(λ² + (1.82 (1 + 6.3 μ*) ω₂/ω_log)²). It is zero where the denominator isn't positive. For μ* = 0.1 the denominator is 0.263, f₁ = 1.013 and f₂ = 1.002. In K, at λ and at the two ends of its bar:

| Coulomb repulsion μ*, a setting | At λ = 0.39 | At λ = 0.30 | At λ = 0.48 |
| --- | --- | --- | --- |
| 0 | 4.2 | 1.9 | 7.0 |
| 0.1 | 0.72 | 0.10 | 2.1 |
| 0.13 | 0.29 | 0.02 | 1.2 |
| 0.16 | 0.08 | under 0.01 | 0.57 |

The electrons' heat capacity is γT, with γ = (π²k²/3) × 0.8252 per eV and atom × (1 + λ) = 2.698 mJ/K² for a mole of atoms.

The density's relative error, 0.082, moves both factors, and λ's other errors come to 0.082, so γ's bar is 1.945 × √(0.082² + [0.082 × (1 + 2λ)]²) = 0.324 mJ/K².

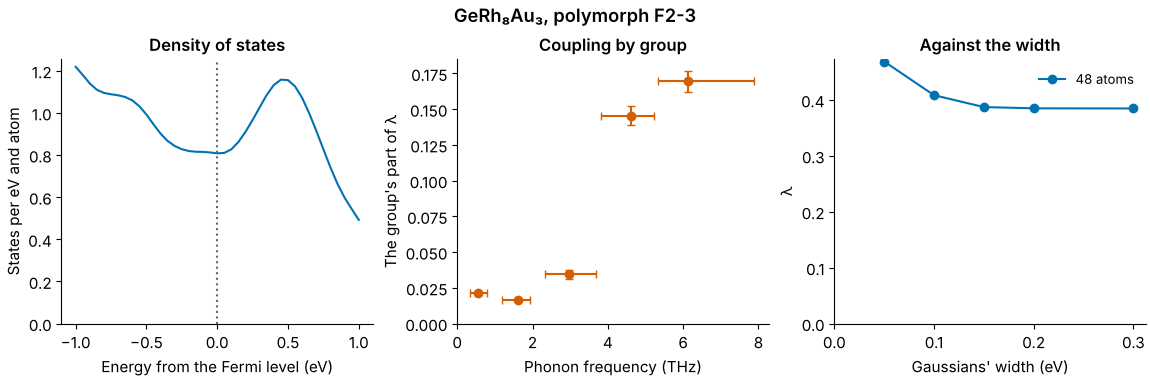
The density of states of both spins, with Gaussians of 0.1 eV (left). Each group of phonons' part of the coupling λ in the main supercell, with its range of frequencies and its sampling error (middle). The whole of λ against the width of the Gaussians that stand for the Fermi surface, at a fixed density of states (right).

### Limits

The supercell is the primitive cell, so only the phonons at Γ are sampled, and no acoustic ones. No bar covers that, and it may be the largest error.

A supercell of 96 atoms wasn't run, so λ's change with the cell's size is untested.

The Coulomb repulsion μ* wasn't calculated, so the temperature is given for several settings, and always with the same mean phonon.

Every mode takes its group's mean correction to the stiffness, though the coupling itself softens the modes that couple most. Using the mean therefore tends to underestimate λ, which no bar covers.

The theory is isotropic and harmonic. Spin polarisation, spin fluctuations and spin–orbit coupling are left out, and no bar covers those or the functional's error.

### Wall time and hardware

Phonons by finite displacements in PET-MAD, supercells of 96 and 48 atoms: 124 s of wall time on 16 virtual x86-64 CPUs (AMD EPYC), loading included
VASP, r²SCAN+rVV10, 48 atoms on 85 wave vectors: 7197 s of wall time on 60 virtual x86-64 CPUs
VASP, r²SCAN+rVV10, displaced supercell of 48 atoms on 25 wave vectors: a median of 1354 s of wall time each over 20 runs, on 60 virtual x86-64 CPUs
